# The vibrations of Cs8Na8LiGaCuAgCl20

The nominal charges in Cs8Na8LiGaCuAgCl20 are Cs +1, Na +1, Li +1, Ga +1, Cu +1, Ag +1 and Cl -1. These are the harmonic vibrations of its low states, in a learned interatomic potential.

## S1, at 0.0 meV/atom

Harmonic phonons, in a supercell of 40 atoms: the mean frequency is 3.69 THz and the highest 12.00 THz.
This small supercell only interpolates most wave vectors, so imaginary modes in it are weak evidence of instability. They came out at q = (0.5, 0.5, 0.5), 0.52i THz (its cell is too large to follow); q = (0.5, 0.5, 0), 0.44i THz (its cell is too large to follow).
The zero-point energy is 22.9 meV/atom. The vibrational free energy is -54.2 meV/atom at 300 K and -422.1 at 900 K, with entropies of 5.21 and 8.45 k per atom.

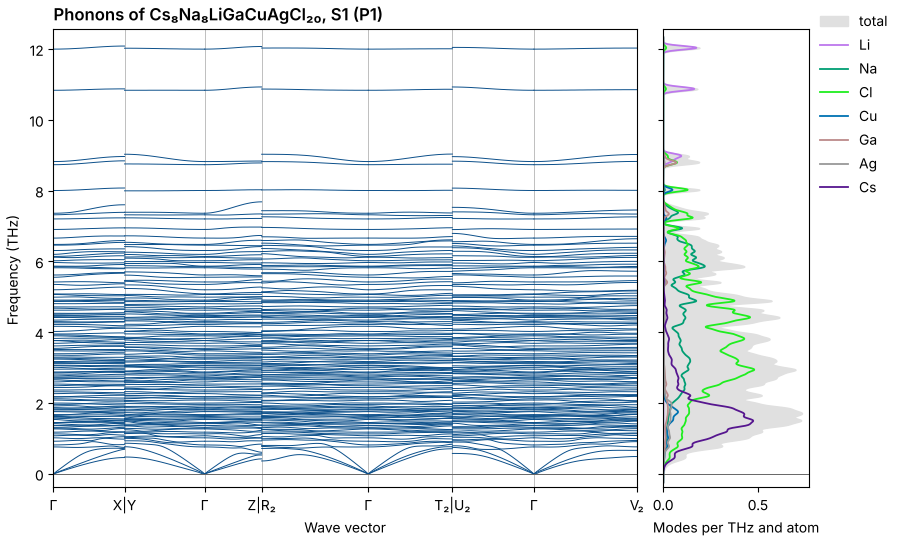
The phonon dispersion of S1, the lowest state, and its density of states by element, from finite displacements in a supercell of 320 atoms in the learned potential, with no splitting of longitudinal and transverse optical modes at Γ. No branch is imaginary. The search's smaller supercell had given 0.52i THz at q = (0.5, 0.5, 0.5), which this one doesn't bear out. The top tenth of the frequency range, which ends near 12.1 THz, is 91% Li by kinetic energy, and the lowest 15% of the modes are 61% Cs and 21% Cl.

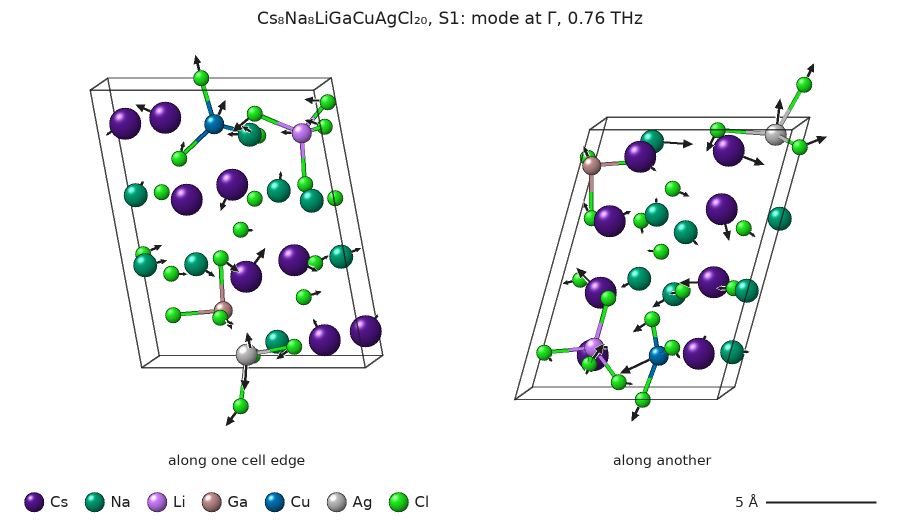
The lowest optical mode at Γ, in S1: 0.76 THz (25 cm⁻¹). By kinetic energy it is 49% Cs, 21% Cl, 11% Ag and 11% Cu. The arrows give the atoms' displacements, much enlarged and seen along two edges of the cell. Those under 15% of the largest are left out.

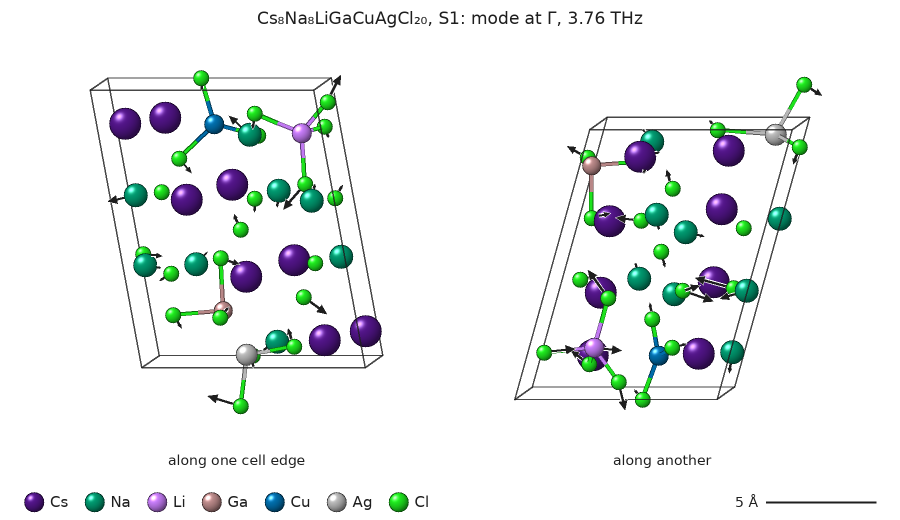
The mode at Γ in which Cl carries most of the motion, in S1: 3.76 THz (126 cm⁻¹). By kinetic energy it is 83% Cl and 10% Na. The arrows give the atoms' displacements, much enlarged and seen along two edges of the cell. Those under 15% of the largest are left out.

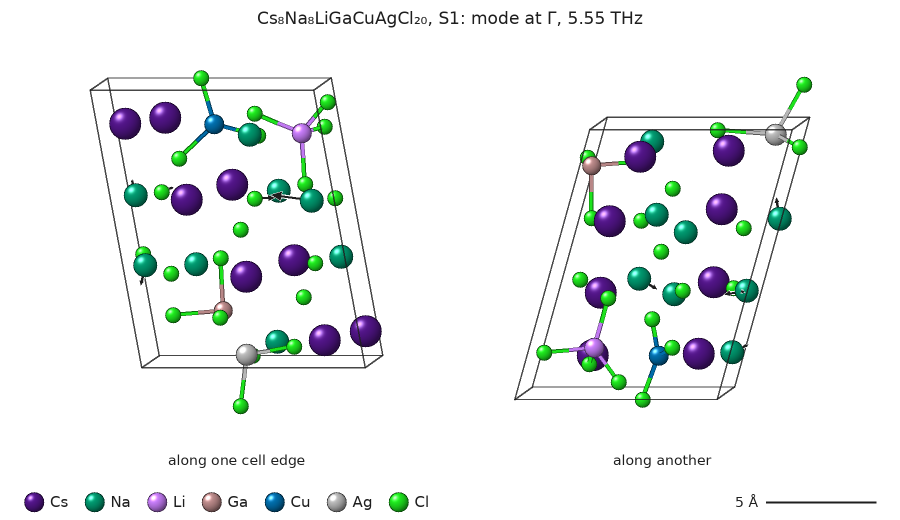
The mode at Γ in which Na carries most of the motion, in S1: 5.55 THz (185 cm⁻¹). By kinetic energy it is 71% Na and 28% Cl. The arrows give the atoms' displacements, much enlarged and seen along two edges of the cell. Those under 15% of the largest are left out.

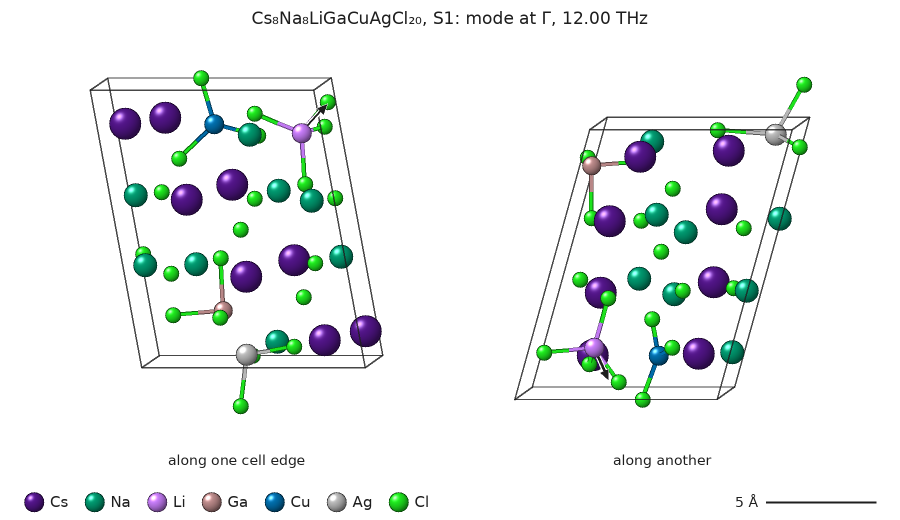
The highest mode at Γ, in S1: 12.00 THz (400 cm⁻¹). By kinetic energy it is 92% Li. The arrows give the atoms' displacements, much enlarged and seen along two edges of the cell. Those under 15% of the largest are left out.

## S4, at +0.6 meV/atom

Harmonic phonons, in a supercell of 40 atoms: the mean frequency is 3.68 THz and the highest 11.16 THz.
At the few wave vectors tested for instability, no mode lies below 0.3i THz.
The zero-point energy is 22.8 meV/atom. The vibrational free energy is -53.0 meV/atom at 300 K and -418.6 at 900 K, with entropies of 5.16 and 8.41 k per atom.

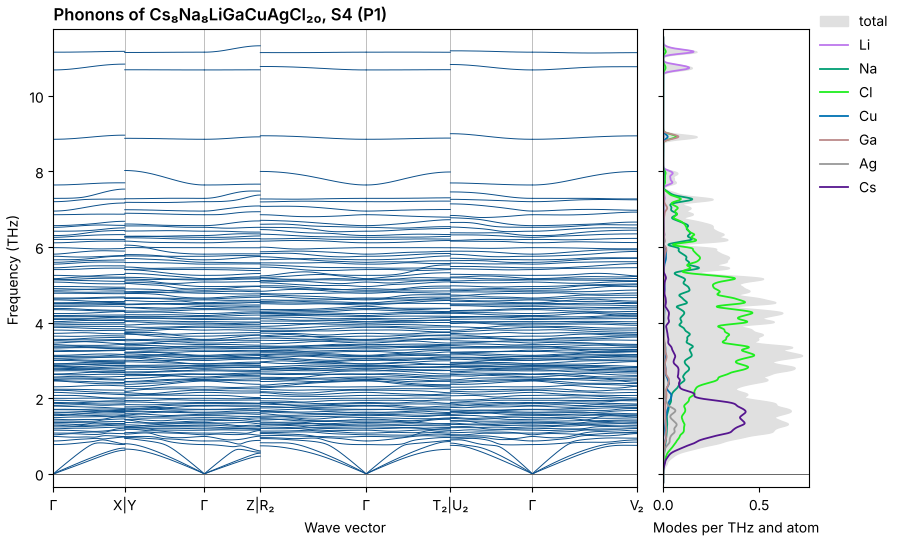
The phonon dispersion of S4, at +0.6 meV/atom, and its density of states by element, from finite displacements in a supercell of 320 atoms in the learned potential, with no splitting of longitudinal and transverse optical modes at Γ. No branch is imaginary. The top tenth of the frequency range, which ends near 11.3 THz, is 91% Li by kinetic energy, and the lowest 15% of the modes are 63% Cs and 19% Cl.

## S27, at +3.9 meV/atom

Harmonic phonons, in a supercell of 40 atoms: the mean frequency is 3.59 THz and the highest 10.41 THz.
This small supercell only interpolates most wave vectors, so imaginary modes in it are weak evidence of instability. They came out at q = (0.5, 0.5, 0), 0.59i THz (its cell is too large to follow); q = (0.5, 0.5, 0.5), 0.58i THz (its cell is too large to follow); q = (0.5, 0, 0), 0.41i THz (its cell is too large to follow); q = (0.5, 0, 0.5), 0.40i THz (its cell is too large to follow).
On the mesh, 0.1% of the modes came out below 0.3i THz. Imaginary modes count as real in what follows.
The zero-point energy is 22.3 meV/atom. The vibrational free energy is -55.4 meV/atom at 300 K and -425.5 at 900 K, with entropies of 5.25 and 8.50 k per atom.

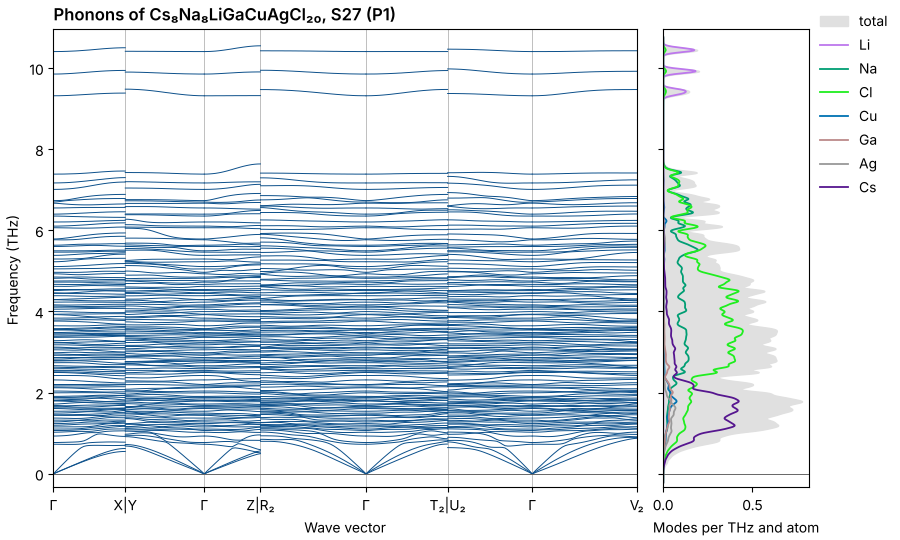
The phonon dispersion of S27, at +3.9 meV/atom, and its density of states by element, from finite displacements in a supercell of 320 atoms in the learned potential, with no splitting of longitudinal and transverse optical modes at Γ. No branch is imaginary. The search's smaller supercell had given 0.59i THz at q = (0.5, 0.5, 0), which this one doesn't bear out. The top tenth of the frequency range, which ends near 10.5 THz, is 91% Li by kinetic energy, and the lowest 15% of the modes are 58% Cs and 21% Cl.
